# Bound pairs of defects: Mg5Zn4O2F14, polymorph F1

The nominal charges in Mg5Zn4O2F14 are Mg +2, Zn +2, O -2 and F -1.

Defects of opposite charge attract, and two antisites that undo each other can sit side by side. So the cheapest neutral exchanges or pairs of vacancies were put in one cell and relaxed, the first on its chosen site and the second on the nearest site of its kind. A vacancy near its own interstitial wasn't tried. Such a pair may heal, but where it doesn't it can be much cheaper than the two apart. Such a cell is neutral, but its dipole still meets its images. That is taken away as for two point charges, of the size that the two have when apart, in the static permittivity, and half of it joins the error bar, taken at their nominal charges if those are larger.

The supercell of 100 atoms, the settings of VASP's r²SCAN+rVV10, the formation energy and the crystal's chemical potentials are those of the native point defects. There the perfect cell's energy was −741.3311 eV, and HSE06's band edges gave E_v = −0.648 eV and a gap of 3.95 eV.

## The Mg-on-Zn antisite with the Zn-on-Mg antisite

The two sites are 3.61 Å apart in the perfect crystal. VASP printed this energy after each step of the relaxation, in eV, and then these last iterations.

```
   1 F= -.74091022E+03 E0= -.74091022E+03  d E =-.904031E-27
   1 F= -.74112424E+03 E0= -.74112424E+03  d E =-.741124E+03
   2 F= -.74114770E+03 E0= -.74114770E+03  d E =-.741148E+03
   3 F= -.74114921E+03 E0= -.74114921E+03  d E =-.741149E+03
   4 F= -.74115118E+03 E0= -.74115118E+03  d E =-.741151E+03
   5 F= -.74115234E+03 E0= -.74115234E+03  d E =-.741152E+03
   6 F= -.74115272E+03 E0= -.74115272E+03  d E =-.741153E+03
   1 F= -.74115212E+03 E0= -.74115212E+03  d E =-.893522E-30

       N       E                     dE             d eps       ncg     rms          rms(c)
...
DAV:   3    -0.741162558899E+03    0.23284E-01   -0.19307E-02   824   0.830E-01    0.558E-01
DAV:   4    -0.741149389910E+03    0.13169E-01   -0.59734E-02   992   0.148E+00    0.139E-01
DAV:   5    -0.741153611831E+03   -0.42219E-02   -0.44315E-02   728   0.529E-01    0.301E-01
DAV:   6    -0.741152946652E+03    0.66518E-03   -0.23511E-03   728   0.184E-01    0.226E-01
DAV:   7    -0.741152204656E+03    0.74200E-03   -0.52845E-03  1016   0.401E-01    0.639E-02
DAV:   8    -0.741152124357E+03    0.80299E-04   -0.97316E-04   584   0.131E-01
   1 F= -.74115212E+03 E0= -.74115212E+03  d E =-.893522E-30

  free  energy   TOTEN  =      -741.15212436 eV
  energy  without entropy=     -741.15212436  energy(sigma->0) =     -741.15212436
```

With the other k-point the same atoms gave this.

```
   1 F= -.74113585E+03 E0= -.74113585E+03  d E =-.446679E-17
```

Among the native defects, the two relaxed states gave these values.

| State | E_defect − E_perfect (eV) | Far atoms' constant (V) | E_corr (eV) | E_f against the pure elements, at E_F = 0 (eV) |
|---|---|---|---|---|
| Mg-on-Zn antisite at 0 | 0.859 | 0.000 | 0.000 | −3.67 |
| Zn-on-Mg antisite at 0 | −0.724 | 0.000 | 0.000 | 3.81 |

The pair's cell lies −741.1521 − (−741.3311) = 0.179 eV from the perfect one, and its largest force ended at 0.045 eV/Å. The relaxation and the second sampling of k took 12 min of wall time on 16 CPU cores. Far apart the two are cheapest at charges 0 and 0, where they cost (0.859) + (0.000) + (−0.724) + (0.000) = 0.136 eV, counting each one's difference and its correction. Their binding energy is 0.136 − (0.179) = −0.04 ± 0.01 eV, where a positive value means that they attract. The error bar covers the k-points, the corrections and the three relaxations, and leaves out strain between images and the functional. An exchange adds and removes nothing, so the pair costs 0.18 eV under any conditions.

## The F-on-O antisite with the O-on-F antisite

The two sites are 2.83 Å apart in the perfect crystal. VASP printed this energy after each step of the relaxation, in eV, and then these last iterations.

```
   1 F= -.73812778E+03 E0= -.73812778E+03  d E =-.654848E-41
   1 F= -.73974156E+03 E0= -.73974156E+03  d E =-.739742E+03
   2 F= -.73984380E+03 E0= -.73984380E+03  d E =-.739844E+03
   3 F= -.73988382E+03 E0= -.73988382E+03  d E =-.739884E+03
   4 F= -.73990035E+03 E0= -.73990035E+03  d E =-.739900E+03
   5 F= -.73990956E+03 E0= -.73990956E+03  d E =-.739910E+03
   6 F= -.73991385E+03 E0= -.73991385E+03  d E =-.739914E+03
   7 F= -.73991499E+03 E0= -.73991499E+03  d E =-.739915E+03
   8 F= -.73991630E+03 E0= -.73991630E+03  d E =-.739916E+03
   1 F= -.73991694E+03 E0= -.73991694E+03  d E =-.818761E-11

       N       E                     dE             d eps       ncg     rms          rms(c)
...
DAV:   7    -0.739919403622E+03    0.63481E-02   -0.20428E-02  1000   0.627E-01    0.310E-01
DAV:   8    -0.739917793883E+03    0.16097E-02   -0.16763E-02  1000   0.529E-01    0.135E-01
DAV:   9    -0.739916587580E+03    0.12063E-02   -0.63214E-04   504   0.538E-01    0.703E-02
DAV:  10    -0.739916141260E+03    0.44632E-03   -0.34907E-03   800   0.688E-01    0.695E-02
DAV:  11    -0.739917006599E+03   -0.86534E-03   -0.92761E-03   880   0.242E-01    0.174E-01
DAV:  12    -0.739916942843E+03    0.63756E-04   -0.49991E-04   376   0.868E-02
   1 F= -.73991694E+03 E0= -.73991694E+03  d E =-.818761E-11

  free  energy   TOTEN  =      -739.91694284 eV
  energy  without entropy=     -739.91694284  energy(sigma->0) =     -739.91694284
```

With the other k-point the same atoms gave this.

```
   1 F= -.73989888E+03 E0= -.73989888E+03  d E =-.589648E-22
```

Among the native defects, the two relaxed states gave these values.

| State | E_defect − E_perfect (eV) | Far atoms' constant (V) | E_corr (eV) | E_f against the pure elements, at E_F = 0 (eV) |
|---|---|---|---|---|
| F-on-O antisite at +1 | 0.662 | 0.062 | 0.151 | −2.65 |
| O-on-F antisite at −1 | 1.186 | −0.032 | 0.181 | 4.83 |

The pair's cell lies −739.9169 − (−741.3311) = 1.414 eV from the perfect one, and its largest force ended at 0.044 eV/Å. The relaxation and the second sampling of k took 17 min of wall time on 16 CPU cores. Far apart the two are cheapest at charges +1 and −1, where they cost (0.662) + (0.151) + (1.186) + (0.181) = 2.180 eV, counting each one's difference and its correction. Two such point charges attract by 0.915 eV among their images and by 0.843 eV alone, so +0.072 eV is added to the pair's cell. Their binding energy is 2.180 − (1.486) = 0.69 ± 0.18 eV, where a positive value means that they attract. The error bar covers the k-points, the corrections and the three relaxations, and leaves out strain between images and the functional. An exchange adds and removes nothing, so the pair costs 1.49 eV under any conditions.

At the undoped crystal's Fermi level at 600 K a lone defect can take another charge. In their lowest charges there, the two cost 2.10 eV when F-rich and 2.18 eV when F-poor, so against those the neutral pair is bound by 0.61 and 0.69 eV. A charged pair wasn't tried, and could bind more.

## The Mg vacancy with the O vacancy

The two sites are 4.62 Å apart in the perfect crystal. VASP printed this energy after each step of the relaxation, in eV, and then these last iterations.

```
   1 F= -.71379987E+03 E0= -.71379172E+03  d E =-.162960E-01
   1 F= -.71642452E+03 E0= -.71641971E+03  d E =-.716425E+03
   2 F= -.71769063E+03 E0= -.71769063E+03  d E =-.717691E+03
   3 F= -.71830547E+03 E0= -.71830547E+03  d E =-.718305E+03
   4 F= -.71871638E+03 E0= -.71871638E+03  d E =-.718716E+03
   5 F= -.71892126E+03 E0= -.71892126E+03  d E =-.718921E+03
   6 F= -.71904871E+03 E0= -.71904871E+03  d E =-.719049E+03
   7 F= -.71914310E+03 E0= -.71914310E+03  d E =-.719143E+03
   8 F= -.71920139E+03 E0= -.71920139E+03  d E =-.719201E+03
   9 F= -.71923645E+03 E0= -.71923645E+03  d E =-.719236E+03
  10 F= -.71927116E+03 E0= -.71927116E+03  d E =-.719271E+03
  11 F= -.71929632E+03 E0= -.71929632E+03  d E =-.719296E+03
  12 F= -.71931425E+03 E0= -.71931425E+03  d E =-.719314E+03
  13 F= -.71933618E+03 E0= -.71933618E+03  d E =-.719336E+03
  14 F= -.71932371E+03 E0= -.71932371E+03  d E =-.719324E+03
  15 F= -.71936274E+03 E0= -.71936274E+03  d E =-.719363E+03
  16 F= -.71937296E+03 E0= -.71937296E+03  d E =-.719373E+03
  17 F= -.71938220E+03 E0= -.71938220E+03  d E =-.719382E+03
  18 F= -.71939781E+03 E0= -.71939781E+03  d E =-.719398E+03
  19 F= -.71942391E+03 E0= -.71942391E+03  d E =-.719424E+03
  20 F= -.71944468E+03 E0= -.71944468E+03  d E =-.719445E+03
  21 F= -.71946292E+03 E0= -.71946292E+03  d E =-.719463E+03
  22 F= -.71948716E+03 E0= -.71948716E+03  d E =-.719487E+03
  23 F= -.71948521E+03 E0= -.71948521E+03  d E =-.719485E+03
  24 F= -.71951134E+03 E0= -.71951134E+03  d E =-.719511E+03
  25 F= -.71952685E+03 E0= -.71952685E+03  d E =-.719527E+03
  26 F= -.71953469E+03 E0= -.71953469E+03  d E =-.719535E+03
  27 F= -.71954166E+03 E0= -.71954166E+03  d E =-.719542E+03
  28 F= -.71953439E+03 E0= -.71953439E+03  d E =-.719534E+03
  29 F= -.71954646E+03 E0= -.71954646E+03  d E =-.719546E+03
  30 F= -.71953605E+03 E0= -.71953605E+03  d E =-.719536E+03
  31 F= -.71954832E+03 E0= -.71954832E+03  d E =-.719548E+03
  32 F= -.71952402E+03 E0= -.71952402E+03  d E =-.719524E+03
  33 F= -.71955122E+03 E0= -.71955122E+03  d E =-.719551E+03
  34 F= -.71955371E+03 E0= -.71955371E+03  d E =-.719554E+03
  35 F= -.71947513E+03 E0= -.71947513E+03  d E =-.719475E+03
  36 F= -.71955772E+03 E0= -.71955772E+03  d E =-.719558E+03
  37 F= -.71957062E+03 E0= -.71957062E+03  d E =-.719571E+03
  38 F= -.71963021E+03 E0= -.71963021E+03  d E =-.719630E+03
  39 F= -.71970737E+03 E0= -.71970737E+03  d E =-.719707E+03
  40 F= -.71978393E+03 E0= -.71978393E+03  d E =-.719784E+03
  41 F= -.71991274E+03 E0= -.71991274E+03  d E =-.719913E+03
  42 F= -.72004081E+03 E0= -.72004081E+03  d E =-.720041E+03
  43 F= -.72005469E+03 E0= -.72005469E+03  d E =-.720055E+03
  44 F= -.72009819E+03 E0= -.72009819E+03  d E =-.720098E+03
  45 F= -.72015130E+03 E0= -.72015130E+03  d E =-.720151E+03
  46 F= -.72019027E+03 E0= -.72019027E+03  d E =-.720190E+03
  47 F= -.72020163E+03 E0= -.72020163E+03  d E =-.720202E+03
  48 F= -.72016010E+03 E0= -.72016010E+03  d E =-.720160E+03
  49 F= -.72021268E+03 E0= -.72021268E+03  d E =-.720213E+03
  50 F= -.72021707E+03 E0= -.72021707E+03  d E =-.720217E+03
  51 F= -.71999598E+03 E0= -.71999598E+03  d E =-.719996E+03
  52 F= -.72021111E+03 E0= -.72021111E+03  d E =-.720211E+03
  53 F= -.72021293E+03 E0= -.72021293E+03  d E =-.720213E+03
  54 F= -.71985126E+03 E0= -.71985126E+03  d E =-.719851E+03
  55 F= -.72020890E+03 E0= -.72020890E+03  d E =-.720209E+03
  56 F= -.72021397E+03 E0= -.72021397E+03  d E =-.720214E+03
   1 F= -.72021439E+03 E0= -.72021439E+03  d E =-.224975E-20

       N       E                     dE             d eps       ncg     rms          rms(c)
DAV:   1    -0.720214394778E+03   -0.72021E+03   -0.18668E-06   344   0.692E-03    0.229E-03
DAV:   2    -0.720214394910E+03   -0.13188E-06   -0.12163E-06   344   0.330E-03    0.149E-03
DAV:   3    -0.720214394832E+03    0.77911E-07   -0.24870E-07   344   0.122E-03
   1 F= -.72021439E+03 E0= -.72021439E+03  d E =-.224975E-20

  free  energy   TOTEN  =      -720.21439483 eV
  energy  without entropy=     -720.21439483  energy(sigma->0) =     -720.21439483
```

With the other k-point the same atoms gave this.

```
   1 F= -.72020665E+03 E0= -.72020665E+03  d E =-.941726E-34
```

Among the native defects, the two relaxed states gave these values.

| State | E_defect − E_perfect (eV) | Far atoms' constant (V) | E_corr (eV) | E_f against the pure elements, at E_F = 0 (eV) |
|---|---|---|---|---|
| Mg vacancy at −2 | 15.080 | 0.049 | 0.951 | 13.30 |
| O vacancy at +2 | 7.434 | 0.149 | 0.554 | 1.02 |

The pair's cell lies −720.2144 − (−741.3311) = 21.117 eV from the perfect one, and its largest force ended at 0.153 eV/Å. The relaxation and the second sampling of k took 172 min of wall time on 16 CPU cores. Far apart the two are cheapest at charges −2 and +2, where they cost (15.080) + (0.951) + (7.434) + (0.554) = 24.019 eV, counting each one's difference and its correction. Two such point charges attract by 1.755 eV among their images and by 2.112 eV alone, so −0.357 eV is added to the pair's cell. Their binding energy is 24.019 − (20.760) = 3.26 ± 0.51 eV, where a positive value means that they attract. The error bar covers the k-points, the corrections and the three relaxations, and leaves out strain between images and the functional. With the removed atoms returned to their reservoirs, the pair costs 3.84 eV when F-rich and 3.84 eV when F-poor.

At the undoped crystal's Fermi level at 600 K a lone defect can take another charge. In their lowest charges there, the two cost 6.95 eV when F-rich and 3.80 eV when F-poor, so against those the neutral pair is bound by 3.11 and −0.04 eV. A charged pair wasn't tried, and could bind more.

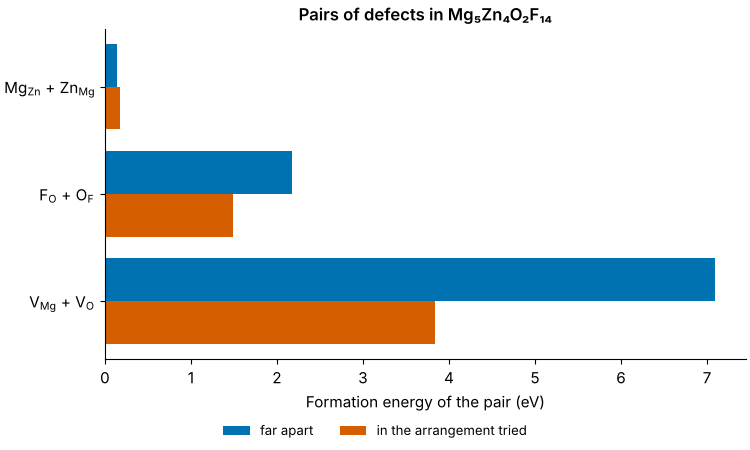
Each neutral pair's formation energy with its two defects far apart, and with the second on the nearest site of its kind to the first one's chosen site, which needn't be the closest pair in the crystal. The difference is their binding energy. A subscript is the site.

One arrangement of each pair was tried: the first defect on its chosen site, and the second on the nearest to that, which needn't be its own best. Another may bind more strongly.
